# Absorption with the atoms in motion: BaCaPb4Br2O5, polymorph F1

The nominal charges in BaCaPb4Br2O5 are Ba +2, Ca +2, Pb +2, Br -1 and O -2.

## Absorption with the atoms in motion, of BaCaPb4Br2O5 in polymorph F1

Structure: F1-1 (Pnma), 52 atoms; these results are for that ordering alone

Displacing a supercell's atoms lets light drive transitions that the static crystal forbids, by momentum or by symmetry, and it shifts and smears the allowed ones. So the independent-particle spectrum of the main supercell of 104 atoms, from the calculation of the gap against temperature, is compared at rest and as displaced for 300 K. Each is VASP's, in r²SCAN+rVV10 at the held density, on a 2×2×2 mesh of 4 distinct wave vectors, with Gaussians of 0.1 eV. It is used up to 6.42 eV, within which the empty bands cover every transition. The density comes from one wave vector and the mesh need not have the crystal's symmetry, so directions that should be alike can differ a little.

### At rest

The least gap on the mesh is 3.0013 eV. VASP printed these diagonal components:

```
  frequency dependent IMAGINARY DIELECTRIC FUNCTION (independent particle, no local field effects) density-density
     E(ev)      X         Y         Z
    2.000000    0.000000    0.000000    0.000000
    2.100000    0.000000    0.000000    0.000000
    2.200000    0.000000    0.000000    0.000000
    2.300000    0.000000    0.000000    0.000000
    2.400000    0.000000    0.000000    0.000000
    2.500000    0.000000    0.000000    0.000000
    2.600000    0.000000    0.000000    0.000000
    2.700000    0.000003    0.000046    0.000001
    2.800000    0.000617    0.008563    0.000136
    2.900000    0.019606    0.269479    0.004538
    3.000000    0.139776    2.058241    0.032193
    3.100000    0.614575    5.392982    0.122135
    3.200000    2.460732    6.240690    0.362868
    3.300000    5.197608    4.697041    0.663018
    3.400000    5.725528    2.025054    0.825267
    3.500000    4.663195    1.064945    0.892193
    3.600000    4.496201    1.122780    0.804904
    3.700000    4.795471    1.788853    0.954774
    3.800000    4.570679    2.858501    1.602179
    3.900000    4.306010    4.055567    3.432985
    4.000000    4.089573    3.565682    4.623454
    4.100000    3.789147    2.291893    4.534928
    4.200000    3.085091    1.941034    4.727202
    4.300000    2.921444    2.269583    5.306066
    4.400000    4.236100    2.560498    5.281443
    4.500000    4.989657    3.639366    4.947897
    4.600000    5.179731    4.399934    5.452815
    4.700000    5.378190    4.711141    6.183853
    4.800000    5.650154    5.185950    6.640871
    4.900000    5.703349    6.266471    7.656108
    5.000000    5.328910    7.234077    7.859777
    5.100000    5.004879    7.709620    6.829031
    5.200000    4.627555    7.727703    5.535322
    5.300000    5.252961    7.714901    5.665958
    5.400000    5.859598    7.814148    5.618935
    5.500000    5.470075    8.042376    5.025290
    5.600000    5.677263    7.700367    4.999817
    5.700000    6.250902    6.589175    4.919337
    5.800000    6.380444    6.231744    5.174249
    5.900000    6.210360    5.932673    5.790933
    6.000000    6.061672    5.979792    5.851746
    6.100000    5.844691    5.405431    5.392104
    6.200000    5.560783    5.173731    5.289875
    6.300000    5.434897    4.794296    5.323574
    6.400000    5.435727    4.635765    5.532615
```

### At 300 K, pattern 1, forward

The least gap on the mesh is 2.6003 eV. VASP printed these diagonal components:

```
  frequency dependent IMAGINARY DIELECTRIC FUNCTION (independent particle, no local field effects) density-density
     E(ev)      X         Y         Z
    2.000000    0.000000    0.000000    0.000000
    2.100000    0.000000    0.000000    0.000000
    2.200000    0.000000    0.000000    0.000000
    2.300000    0.000001    0.000002    0.000000
    2.400000    0.000155    0.000340    0.000021
    2.500000    0.004095    0.012092    0.001061
    2.600000    0.030614    0.107953    0.010608
    2.700000    0.151320    0.520261    0.040316
    2.800000    0.410738    1.368593    0.104759
    2.900000    0.791488    2.172086    0.192542
    3.000000    1.421683    2.944286    0.340230
    3.100000    2.260751    3.057081    0.500315
    3.200000    2.950524    2.891948    0.673547
    3.300000    3.881909    2.781972    0.909246
    3.400000    4.564803    2.514365    1.199188
    3.500000    4.849950    2.353773    1.484505
    3.600000    4.559938    2.369643    1.867866
    3.700000    4.195251    2.553724    2.287326
    3.800000    4.008928    2.550172    3.065593
    3.900000    3.866134    2.661599    3.836114
    4.000000    4.192720    2.990348    4.209220
    4.100000    4.567988    2.917563    4.479071
    4.200000    4.446942    2.871982    4.825948
    4.300000    4.397029    3.191411    5.237911
    4.400000    4.603858    3.549739    5.473852
    4.500000    4.995710    4.138446    5.567420
    4.600000    5.193528    4.899429    6.006912
    4.700000    5.273711    5.360069    6.429711
    4.800000    5.243002    5.869242    6.821162
    4.900000    5.196693    6.835116    6.979677
    5.000000    5.283713    7.450604    6.605658
    5.100000    5.293123    7.451879    6.214277
    5.200000    5.314182    7.420790    5.789572
    5.300000    5.438995    7.262182    5.439873
    5.400000    5.731434    7.115710    5.416721
    5.500000    5.844588    7.070124    5.475966
    5.600000    5.864060    6.856194    5.510351
    5.700000    6.108717    6.862753    5.544262
    5.800000    6.037589    6.572669    5.374721
    5.900000    5.979421    6.060832    5.466453
    6.000000    5.881929    5.711202    5.581243
    6.100000    5.775643    5.527594    5.596511
    6.200000    5.516655    5.266597    5.513794
    6.300000    5.254153    5.094379    5.439511
    6.400000    5.220384    4.887462    5.321248
```

### At 300 K, pattern 1, reversed

The least gap on the mesh is 2.6733 eV. VASP printed these diagonal components:

```
  frequency dependent IMAGINARY DIELECTRIC FUNCTION (independent particle, no local field effects) density-density
     E(ev)      X         Y         Z
    2.000000    0.000000    0.000000    0.000000
    2.100000    0.000000    0.000000    0.000000
    2.200000    0.000000    0.000000    0.000000
    2.300000    0.000000    0.000000    0.000000
    2.400000    0.000019    0.000034    0.000011
    2.500000    0.002022    0.004356    0.001202
    2.600000    0.037080    0.108488    0.020626
    2.700000    0.189708    0.723290    0.074229
    2.800000    0.491374    1.930218    0.143305
    2.900000    0.982882    2.928327    0.247966
    3.000000    1.519204    3.460830    0.342462
    3.100000    2.041125    3.666523    0.446615
    3.200000    2.902143    2.910337    0.616892
    3.300000    3.913727    2.620650    0.795123
    3.400000    4.417330    2.513335    0.856066
    3.500000    4.138937    2.258661    1.119109
    3.600000    3.948861    2.308655    1.587882
    3.700000    4.020569    2.730993    2.271981
    3.800000    4.136324    3.145132    2.936676
    3.900000    4.136308    3.161759    3.373030
    4.000000    3.965382    2.996272    3.884332
    4.100000    4.018212    2.967184    4.134353
    4.200000    4.331262    3.137497    4.818494
    4.300000    4.435420    3.419000    5.302877
    4.400000    4.478315    3.734435    5.520309
    4.500000    4.685886    4.097514    5.749001
    4.600000    5.025873    4.504971    6.081378
    4.700000    5.339761    5.162086    6.408546
    4.800000    5.373006    6.039954    6.476168
    4.900000    5.538576    6.489981    6.590142
    5.000000    5.530167    7.011113    6.608626
    5.100000    5.299255    7.304119    6.394311
    5.200000    5.444085    7.295198    5.997967
    5.300000    5.762488    7.182844    5.574805
    5.400000    5.811922    6.860646    5.229670
    5.500000    5.880054    6.817297    5.184054
    5.600000    6.058512    6.635660    5.195446
    5.700000    6.120182    6.333907    5.278189
    5.800000    6.026800    6.254450    5.189436
    5.900000    5.927792    5.914905    5.041404
    6.000000    5.841296    5.563828    4.928313
    6.100000    5.584141    5.356937    5.026457
    6.200000    5.283095    5.349706    5.202862
    6.300000    5.120061    5.169151    5.312772
    6.400000    5.054891    4.992850    5.322986
```

### At 300 K, pattern 2, forward

The least gap on the mesh is 2.5612 eV. VASP printed these diagonal components:

```
  frequency dependent IMAGINARY DIELECTRIC FUNCTION (independent particle, no local field effects) density-density
     E(ev)      X         Y         Z
    2.000000    0.000000    0.000000    0.000000
    2.100000    0.000000    0.000000    0.000000
    2.200000    0.000000    0.000000    0.000000
    2.300000    0.000018    0.000068    0.000003
    2.400000    0.001555    0.005729    0.000239
    2.500000    0.021602    0.077751    0.002680
    2.600000    0.077129    0.257480    0.007295
    2.700000    0.219045    0.664091    0.028371
    2.800000    0.451733    1.264271    0.095122
    2.900000    0.956291    2.325131    0.190736
    3.000000    1.979628    3.482383    0.352529
    3.100000    2.555370    3.495399    0.574631
    3.200000    3.048851    2.977083    0.758246
    3.300000    3.700503    2.298298    0.797603
    3.400000    3.951484    2.060969    0.951999
    3.500000    3.954931    2.139680    1.277580
    3.600000    4.273760    2.356991    1.627295
    3.700000    4.091178    2.463912    2.121402
    3.800000    3.781715    2.750747    2.730397
    3.900000    3.911503    2.898782    3.404639
    4.000000    4.163992    2.907673    4.106273
    4.100000    4.137935    2.717418    4.694053
    4.200000    4.056800    2.712162    4.970496
    4.300000    4.257846    3.118746    5.026924
    4.400000    4.645919    3.436493    5.194022
    4.500000    4.912989    3.997102    5.622334
    4.600000    5.099144    4.590747    5.862477
    4.700000    5.321891    5.294912    6.170025
    4.800000    5.185445    5.944041    6.436607
    4.900000    4.988784    6.307265    6.723160
    5.000000    5.135310    6.772757    6.701111
    5.100000    5.349411    6.816924    6.205738
    5.200000    5.479900    6.777478    5.668620
    5.300000    5.423617    7.202835    5.443832
    5.400000    5.390456    7.485470    5.331092
    5.500000    5.643816    7.135288    5.253505
    5.600000    5.767368    6.681315    5.127845
    5.700000    5.921463    6.426362    5.139557
    5.800000    5.960253    6.203617    5.359325
    5.900000    5.773229    5.938322    5.443274
    6.000000    5.743192    5.702596    5.343844
    6.100000    5.547837    5.461607    5.330790
    6.200000    5.190668    5.332609    5.351670
    6.300000    4.977383    5.063346    5.384270
    6.400000    5.023491    4.863203    5.302706
```

### At 300 K, pattern 2, reversed

The least gap on the mesh is 2.6378 eV. VASP printed these diagonal components:

```
  frequency dependent IMAGINARY DIELECTRIC FUNCTION (independent particle, no local field effects) density-density
     E(ev)      X         Y         Z
    2.000000    0.000000    0.000000    0.000000
    2.100000    0.000000    0.000000    0.000000
    2.200000    0.000000    0.000000    0.000000
    2.300000    0.000000    0.000001    0.000000
    2.400000    0.000094    0.000232    0.000025
    2.500000    0.005435    0.016582    0.001520
    2.600000    0.056361    0.212972    0.018536
    2.700000    0.185648    0.819318    0.073245
    2.800000    0.427316    1.781686    0.134558
    2.900000    0.901423    2.493251    0.181486
    3.000000    1.660017    3.278344    0.278411
    3.100000    2.010339    3.375178    0.417125
    3.200000    2.801058    3.127456    0.609527
    3.300000    3.790327    2.644569    0.831152
    3.400000    4.272220    2.442440    1.103897
    3.500000    4.273150    2.570880    1.443920
    3.600000    4.203111    2.661278    1.987396
    3.700000    4.192466    2.998933    2.677302
    3.800000    4.175132    3.156097    3.039306
    3.900000    4.189826    3.110308    3.559624
    4.000000    4.149746    2.954664    3.947870
    4.100000    4.036835    2.964876    4.259628
    4.200000    4.073482    3.256963    4.579020
    4.300000    4.352071    3.667291    5.059743
    4.400000    4.555926    4.009892    5.463904
    4.500000    4.797901    4.192712    5.702392
    4.600000    5.122361    4.618954    5.916316
    4.700000    5.559659    5.183299    6.255963
    4.800000    5.762263    5.714839    6.570978
    4.900000    5.461442    6.291100    6.584382
    5.000000    5.294232    7.003748    6.628011
    5.100000    5.633249    7.349088    6.634226
    5.200000    5.693961    7.289453    6.502414
    5.300000    5.578172    7.155934    6.075471
    5.400000    5.574123    7.118031    5.701645
    5.500000    5.856185    6.831741    5.437472
    5.600000    6.073347    6.724772    5.138367
    5.700000    6.064025    6.587568    5.121158
    5.800000    5.963291    6.188856    5.397740
    5.900000    5.817620    5.793339    5.569960
    6.000000    5.736902    5.590610    5.575270
    6.100000    5.677342    5.391162    5.461978
    6.200000    5.657819    5.154155    5.191960
    6.300000    5.398744    4.907872    5.183095
    6.400000    5.139646    4.734639    5.247166
```

### The onset and the weight

VASP's data file has the same curves more finely. Averaged over the three directions, over steps of 0.02 eV, and over each pair of arrangements, they are:

```
E (eV), at rest, pattern 1, pattern 2
2.34 0.0000 0.0000 0.0001
2.36 0.0000 0.0000 0.0003
2.38 0.0000 0.0000 0.0006
2.40 0.0000 0.0001 0.0013
2.42 0.0000 0.0002 0.0026
2.44 0.0000 0.0005 0.0049
2.46 0.0000 0.0011 0.0084
2.48 0.0000 0.0022 0.0137
2.50 0.0000 0.0042 0.0211
2.52 0.0000 0.0076 0.0311
2.54 0.0000 0.0131 0.0440
2.56 0.0000 0.0217 0.0603
2.58 0.0000 0.0345 0.0804
2.60 0.0000 0.0530 0.1053
2.62 0.0000 0.0789 0.1358
2.64 0.0000 0.1137 0.1731
2.66 0.0000 0.1590 0.2180
2.68 0.0000 0.2156 0.2711
2.70 0.0000 0.2839 0.3320
2.72 0.0001 0.3629 0.3995
2.74 0.0002 0.4508 0.4714
2.76 0.0005 0.5451 0.5452
2.78 0.0013 0.6428 0.6190
2.80 0.0032 0.7414 0.6925
2.82 0.0073 0.8393 0.7678
2.84 0.0155 0.9355 0.8491
2.86 0.0307 1.0306 0.9415
2.88 0.0569 1.1250 1.0499
2.90 0.0993 1.2192 1.1757
2.92 0.1637 1.3132 1.3159
2.94 0.2561 1.4063 1.4627
2.96 0.3820 1.4976 1.6053
2.98 0.5449 1.5861 1.7326
3.00 0.7456 1.6712 1.8369
3.02 0.9807 1.7518 1.9155
3.04 1.2416 1.8266 1.9714
3.06 1.5154 1.8932 2.0111
3.08 1.7866 1.9496 2.0424
3.10 2.0417 1.9948 2.0714
3.12 2.2729 2.0299 2.1014
3.14 2.4801 2.0586 2.1327
3.16 2.6692 2.0861 2.1639
3.18 2.8481 2.1178 2.1934
3.20 3.0209 2.1583 2.2202
3.22 3.1850 2.2097 2.2449
3.24 3.3303 2.2717 2.2686
3.26 3.4423 2.3412 2.2926
3.28 3.5072 2.4135 2.3177
3.30 3.5155 2.4833 2.3438
3.32 3.4650 2.5454 2.3701
3.34 3.3610 2.5963 2.3957
3.36 3.2149 2.6346 2.4198
3.38 3.0420 2.6608 2.4423
3.40 2.8590 2.6771 2.4639
3.42 2.6816 2.6863 2.4859
3.44 2.5223 2.6912 2.5103
3.46 2.3890 2.6943 2.5387
3.48 2.2847 2.6971 2.5719
3.50 2.2083 2.7010 2.6103
3.52 2.1565 2.7069 2.6532
3.54 2.1258 2.7160 2.6998
3.56 2.1135 2.7296 2.7490
3.58 2.1189 2.7487 2.7999
3.60 2.1425 2.7743 2.8516
3.62 2.1851 2.8070 2.9033
3.64 2.2466 2.8474 2.9538
3.66 2.3250 2.8953 3.0024
3.68 2.4159 2.9500 3.0482
3.70 2.5130 3.0102 3.0906
3.72 2.6102 3.0736 3.1297
3.74 2.7042 3.1374 3.1660
3.76 2.7968 3.1989 3.2006
3.78 2.8957 3.2557 3.2355
3.80 3.0123 3.3068 3.2725
3.82 3.1565 3.3522 3.3133
3.84 3.3322 3.3932 3.3588
3.86 3.5325 3.4313 3.4084
3.88 3.7396 3.4684 3.4604
3.90 3.9288 3.5059 3.5123
3.92 4.0762 3.5447 3.5615
3.94 4.1652 3.5851 3.6061
3.96 4.1913 3.6265 3.6447
3.98 4.1620 3.6674 3.6774
4.00 4.0913 3.7061 3.7048
4.02 3.9948 3.7407 3.7278
4.04 3.8846 3.7706 3.7478
4.06 3.7686 3.7965 3.7660
4.08 3.6518 3.8211 3.7837
4.10 3.5393 3.8477 3.8019
4.12 3.4370 3.8794 3.8216
4.14 3.3521 3.9182 3.8439
4.16 3.2912 3.9643 3.8702
4.18 3.2580 4.0163 3.9023
4.20 3.2526 4.0721 3.9421
4.22 3.2717 4.1289 3.9907
4.24 3.3099 4.1845 4.0482
4.26 3.3622 4.2369 4.1123
4.28 3.4256 4.2855 4.1798
4.30 3.4998 4.3305 4.2469
4.32 3.5853 4.3731 4.3111
4.34 3.6828 4.4155 4.3720
4.36 3.7910 4.4598 4.4309
4.38 3.9069 4.5078 4.4900
4.40 4.0259 4.5604 4.5512
4.42 4.1425 4.6171 4.6147
4.44 4.2522 4.6772 4.6797
4.46 4.3521 4.7397 4.7447
4.48 4.4421 4.8046 4.8084
4.50 4.5256 4.8726 4.8709
4.52 4.6083 4.9452 4.9326
4.54 4.6964 5.0235 4.9952
4.56 4.7938 5.1074 5.0599
4.58 4.9001 5.1956 5.1285
4.60 5.0106 5.2852 5.2020
4.62 5.1181 5.3729 5.2810
4.64 5.2153 5.4555 5.3652
4.66 5.2981 5.5310 5.4533
4.68 5.3663 5.5994 5.5429
4.70 5.4242 5.6621 5.6306
4.72 5.4790 5.7219 5.7129
4.74 5.5393 5.7814 5.7862
4.76 5.6138 5.8425 5.8481
4.78 5.7087 5.9058 5.8975
4.80 5.8270 5.9704 5.9351
4.82 5.9665 6.0353 5.9635
4.84 6.1196 6.0989 5.9863
4.86 6.2746 6.1602 6.0077
4.88 6.4184 6.2181 6.0313
4.90 6.5402 6.2713 6.0597
4.92 6.6352 6.3183 6.0937
4.94 6.7046 6.3574 6.1325
4.96 6.7537 6.3871 6.1743
4.98 6.7873 6.4062 6.2162
5.00 6.8065 6.4143 6.2555
5.02 6.8071 6.4119 6.2891
5.04 6.7820 6.3998 6.3146
5.06 6.7248 6.3798 6.3303
5.08 6.6337 6.3544 6.3355
5.10 6.5134 6.3262 6.3309
5.12 6.3754 6.2978 6.3183
5.14 6.2357 6.2715 6.3001
5.16 6.1119 6.2483 6.2789
5.18 6.0189 6.2282 6.2569
5.20 5.9663 6.2103 6.2354
5.22 5.9565 6.1932 6.2149
5.24 5.9855 6.1752 6.1957
5.26 6.0448 6.1554 6.1777
5.28 6.1237 6.1335 6.1613
5.30 6.2111 6.1102 6.1468
5.32 6.2960 6.0867 6.1345
5.34 6.3680 6.0649 6.1245
5.36 6.4178 6.0468 6.1160
5.38 6.4388 6.0342 6.1083
5.40 6.4292 6.0281 6.1000
5.42 6.3924 6.0282 6.0903
5.44 6.3375 6.0329 6.0782
5.46 6.2765 6.0393 6.0635
5.48 6.2212 6.0442 6.0460
5.50 6.1804 6.0450 6.0262
5.52 6.1572 6.0411 6.0046
5.54 6.1486 6.0338 5.9819
5.56 6.1468 6.0259 5.9593
5.58 6.1417 6.0207 5.9380
5.60 6.1248 6.0204 5.9191
5.62 6.0926 6.0252 5.9035
5.64 6.0476 6.0333 5.8918
5.66 5.9978 6.0411 5.8839
5.68 5.9529 6.0447 5.8793
5.70 5.9209 6.0408 5.8767
5.72 5.9050 6.0277 5.8749
5.74 5.9034 6.0059 5.8722
5.76 5.9106 5.9773 5.8672
5.78 5.9204 5.9443 5.8585
5.80 5.9286 5.9093 5.8452
5.82 5.9344 5.8737 5.8270
5.84 5.9395 5.8382 5.8041
5.86 5.9472 5.8027 5.7779
5.88 5.9600 5.7671 5.7501
5.90 5.9782 5.7319 5.7228
5.92 5.9987 5.6977 5.6974
5.94 6.0152 5.6654 5.6748
5.96 6.0196 5.6358 5.6545
5.98 6.0037 5.6090 5.6352
6.00 5.9628 5.5848 5.6153
6.02 5.8971 5.5624 5.5931
6.04 5.8126 5.5412 5.5680
6.06 5.7192 5.5204 5.5401
6.08 5.6282 5.4995 5.5099
6.10 5.5484 5.4778 5.4784
6.12 5.4845 5.4553 5.4463
6.14 5.4361 5.4316 5.4138
6.16 5.3995 5.4070 5.3809
6.18 5.3696 5.3815 5.3473
6.20 5.3413 5.3555 5.3131
6.22 5.3113 5.3293 5.2787
6.24 5.2785 5.3036 5.2447
6.26 5.2442 5.2785 5.2119
6.28 5.2115 5.2545 5.1810
6.30 5.1849 5.2318 5.1526
6.32 5.1680 5.2104 5.1269
6.34 5.1627 5.1902 5.1041
6.36 5.1684 5.1710 5.0840
6.38 5.1825 5.1522 5.0667
6.40 5.2015 5.1332 5.0519
```

Each is summed from zero, a row standing for 0.01 eV on either side, and the table gives the photon energy by which the area reaches each value. Areas are used since the mesh leaves spikes in the curve itself.

| Area under ε₂ from zero (eV) | Reached at rest by (eV) | At 300 K, pattern 1 (eV) | At 300 K, pattern 2 (eV) | Shift (meV) |
| --- | --- | --- | --- | --- |
| 0.01 | 2.939 | 2.671 | 2.629 | −289 ± 21 |
| 0.03 | 2.988 | 2.737 | 2.710 | −264 ± 14 |
| 0.1 | 3.056 | 2.839 | 2.830 | −222 ± 4 |
| 0.3 | 3.153 | 2.994 | 2.988 | −162 ± 3 |
| 1 | 3.369 | 3.326 | 3.316 | −48 ± 5 |
| 3 | 4.046 | 3.989 | 3.988 | −58 ± 1 |

The area in each window, in eV, shows how the motion changes the absorption there.

| Window (eV) | At rest | At 300 K |
| --- | --- | --- |
| 2.0 to 2.5 | 0.0000 | 0.0005 ± 0.0004 |
| 2.5 to 3.0 | 0.0387 | 0.3152 ± 0.0049 |
| 3.0 to 3.5 | 1.3027 | 1.1437 ± 0.0094 |
| 3.5 to 4.0 | 1.4759 | 1.5839 ± 0.0052 |
| 4.0 to 4.5 | 1.8558 | 2.0951 ± 0.0136 |
| 4.5 to 5.0 | 2.8493 | 2.8630 ± 0.0230 |
| 5.0 to 5.5 | 3.1632 | 3.0942 ± 0.0036 |
| 5.5 to 6.0 | 3.0033 | 2.9355 ± 0.0171 |

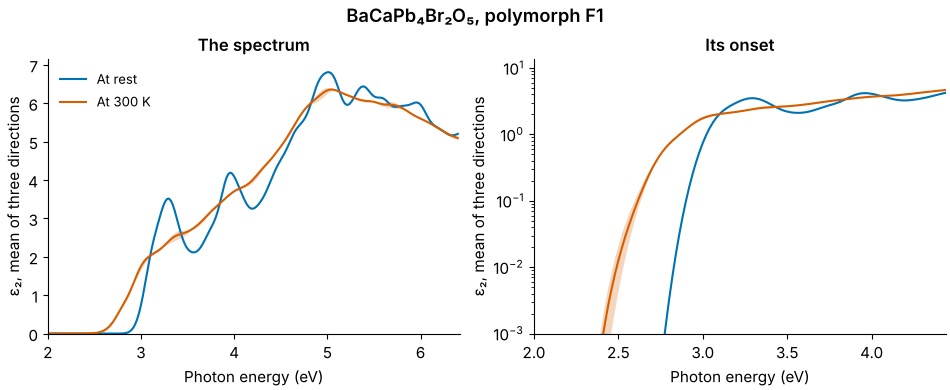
The imaginary part of the permittivity in a supercell of 104 atoms, at rest and displaced as at 300 K, on a linear and a logarithmic scale. The shading spans the two pairs of arrangements. Both curves have the same Gaussian smearing of 0.1 eV.

### Limits

The mesh's least gap at rest is 3.00 eV, against 2.90 eV at the wave vectors where the gap's shift is followed. A mesh this coarse can leave false peaks in either curve, and no finer one was tried.

The smallest areas can follow the smearing's tail and each arrangement's outermost levels, whose least gaps on the mesh are 2.60, 2.67, 2.56 and 2.64 eV. Those depend on the supercell's size, so these shifts aren't the gap's.

Electrons and holes don't interact, the gap is that of r²SCAN+rVV10, and spin–orbit coupling, thermal expansion and polar waves longer than the supercell are left out.

The bars are half the difference between two pairs of arrangements, and at least one in the last digit. They cover sampling alone, and two pairs can agree by chance.

The displacements are those of PET-MAD's harmonic phonons, and DFT's restoring work on them is 1.03 times the harmonic one.

### Wall time and hardware

VASP, r²SCAN+rVV10, self-consistent density and optical spectrum of a supercell of 104 atoms: 92 min of wall time in one run, on 60 virtual x86-64 CPUs of shared hosts, with one rank on each or on every other one
VASP, r²SCAN+rVV10, self-consistent density and optical spectrum of a supercell of 104 atoms: a median of 151 min of wall time each (116 to 186 over 4 runs, to the nearest minute), on 16 virtual x86-64 CPUs of shared hosts
